# The statistical mechanics of CsAlSnAs2

The nominal charges in CsAlSnAs2 are Cs +1, Al +3, Sn +2 and As -3. This works out the orderings within each of its polymorphs, which polymorph is lowest at each temperature, and whether it would split into other compounds. These energies come from a learned interatomic potential, not from DFT, and are for static structures at zero pressure. Heights are in meV per atom above the lowest state that the search found. A structure is given by its space group, its conventional cell in Å and degrees, and one atom of each site, with its Wyckoff position and fractional coordinates. Wave vectors and meshes refer to the primitive cell that was calculated, which isn't always the one printed. An atom's neighbours are those within 1.2 times the distance of its nearest, with each distance scaled by the two atoms' covalent radii, and any within the sum of those radii.

## Exchanges

The energy in eV to exchange two atoms and relax, from the cheapest to the dearest exchange tried:
In S1, in a cell of 40 atoms: Al with Sn, 0.08 to 0.97; Al with Cs, 2.73 to 5.33; Sn with Cs, 3.11 to 4.93.
In S3, in a cell of 40 atoms: Al with Sn, 0.05 to 0.82; Al with Cs, 3.98 to 5.21; Sn with Cs, 2.98 to 4.55.
In S15, in a cell of 40 atoms: Al with Sn, 0.14 to 1.04; Al with Cs, 4.10 to 5.47; Sn with Cs, 3.09 to 4.52.

## Framework F1

Framework F1 was taken from state S1. In its cell of 40 atoms, Al and Sn share sites, which gives 12870 arrangements. With the shared sites taken as alike it has space group C2/m, and 4 symmetry operations map the cell on itself. Symmetry leaves 3270 distinct ones, and all were relaxed.

At 300 K, kT = 0.02585 eV. For F1, the 10 largest terms g exp(−ΔE/kT), with ΔE in eV for the cell of 40 atoms above its lowest ordering, and g the number of arrangements that an ordering stands for:
1 × exp(−0.0000/0.02585) = 1
4 × exp(−0.0805/0.02585) = 0.1776
4 × exp(−0.1151/0.02585) = 0.04664
2 × exp(−0.1702/0.02585) = 0.00277
4 × exp(−0.1899/0.02585) = 0.002584
2 × exp(−0.1759/0.02585) = 0.00222
4 × exp(−0.1956/0.02585) = 0.002068
4 × exp(−0.2091/0.02585) = 0.001229
2 × exp(−0.1946/0.02585) = 0.001076
4 × exp(−0.2171/0.02585) = 0.0009021
The other 3260 orderings add 0.001889.
Z = 1.239, so F = −kT ln Z = -0.0055 eV for the cell, or -0.14 meV/atom. The mean ΔE is 0.0182 eV, so S = ln Z + ⟨ΔE⟩/kT = 0.214 + 0.703 = 0.917 k for the cell, against ln 12870 = 9.463 k for a random arrangement.

At 900 K, kT = 0.07756 eV. For F1, the 10 largest terms g exp(−ΔE/kT), with ΔE in eV for the cell of 40 atoms above its lowest ordering, and g the number of arrangements that an ordering stands for:
4 × exp(−0.0805/0.07756) = 1.416
1 × exp(−0.0000/0.07756) = 1
4 × exp(−0.1151/0.07756) = 0.9071
4 × exp(−0.1899/0.07756) = 0.3458
4 × exp(−0.1956/0.07756) = 0.321
4 × exp(−0.2091/0.07756) = 0.2699
4 × exp(−0.2171/0.07756) = 0.2435
2 × exp(−0.1702/0.07756) = 0.2229
2 × exp(−0.1759/0.07756) = 0.2071
2 × exp(−0.1946/0.07756) = 0.1627
The other 3260 orderings add 1.697.
Z = 6.793, so F = −kT ln Z = -0.1486 eV for the cell, or -3.71 meV/atom. The mean ΔE is 0.1621 eV, so S = ln Z + ⟨ΔE⟩/kT = 1.916 + 2.090 = 4.006 k for the cell, against ln 12870 = 9.463 k for a random arrangement.

For F1 against temperature: the mean energy and the free energy of the arrangements (meV/atom above the lowest state, without vibrations), their entropy and heat capacity (k per atom), the lowest ordering's share, and the Warren–Cowley parameters of nearest shared sites (Al-Sn), which are negative where unlike neighbours are commoner than by chance. Where the atoms' sizes differ much, that shell can miss the longer bonds, and since the parameters are normalised by the overall composition they can then pass their usual bounds. An ordering's symmetry copies count as arrangements here. A random arrangement's entropy is 0.237 k per atom.
100 K: E 0.0, F 0.0, S 0.000, C 0.001, lowest 100%, α -1.00
200 K: E +0.1, F 0.0, S 0.006, C 0.025, lowest 96%, α -1.00
300 K: E +0.5, F -0.1, S 0.023, C 0.058, lowest 81%, α -1.00
450 K: E +1.4, F -0.6, S 0.051, C 0.077, lowest 53%, α -1.00
600 K: E +2.4, F -1.4, S 0.073, C 0.074, lowest 33%, α -1.00
750 K: E +3.3, F -2.5, S 0.089, C 0.065, lowest 21%, α -1.00
900 K: E +4.1, F -3.7, S 0.100, C 0.058, lowest 15%, α -1.00
1050 K: E +4.8, F -5.1, S 0.109, C 0.054, lowest 11%, α -1.00
1200 K: E +5.5, F -6.5, S 0.116, C 0.054, lowest 8.0%, α -0.99
1500 K: E +7.0, F -9.7, S 0.129, C 0.066, lowest 5.0%, α -0.98
1800 K: E +8.9, F -13.2, S 0.143, C 0.082, lowest 3.3%, α -0.94

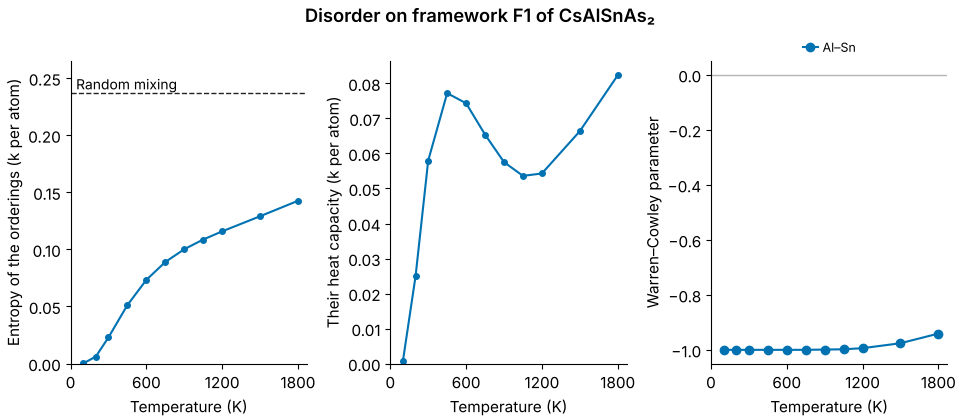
The orderings of framework F1 in equilibrium, without vibrations. Their entropy is 0.023 k per atom at 300 K and 0.100 at 900 K, against 0.237 for random mixing. A negative Warren–Cowley parameter means that unlike neighbours are commoner than by chance.

The lowest ordering of F1:
C2/m; a 19.311, b 4.018, c 16.617, α 90.0, β 111.9, γ 90.0
Cs 2b 0.000 0.500 0.000
Cs 4i 0.935 0.000 0.727
Cs 2c 0.000 0.000 0.500
Al 4i 0.850 0.500 0.131
Al 4i 0.218 0.000 0.545
Sn 4i 0.298 0.500 0.920
Sn 4i 0.198 0.000 0.699
As 4i 0.671 0.000 0.166
As 4i 0.896 0.000 0.082
As 4i 0.845 0.500 0.539
As 4i 0.112 0.500 0.710
Cs has 6 to 8 As at 3.43–4.06 Å; Al has 3 As at 2.46–2.50 Å; Sn has 3 As at 2.64–2.67 Å.
Volume 29.91 Å³/atom. Energy 0.0 meV/atom.

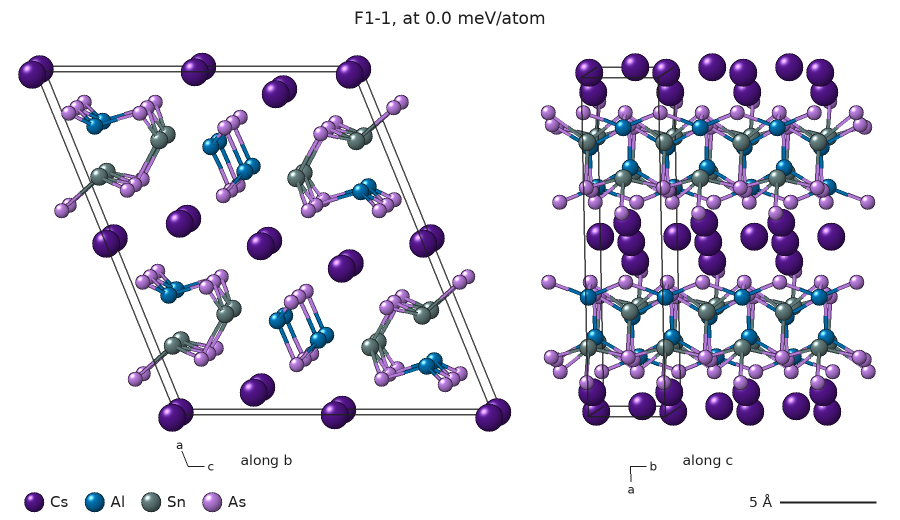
F1-1, at 0.0 meV/atom, seen along b (left) and along c (right), with its conventional cell outlined. The bonds of Cs are left out.

The special quasirandom structure of F1, relaxed:
P1; a 8.041, b 9.907, c 15.883, α 76.5, β 82.7, γ 78.3
Cs 0.251 0.000 0.002
Cs 0.034 0.130 0.736
Cs 0.472 0.842 0.266
Cs 0.005 0.492 0.496
Cs 0.749 0.995 0.004
Cs 0.535 0.128 0.732
Cs 0.971 0.853 0.267
Cs 0.498 0.505 0.500
Al 0.325 0.571 0.126
Al 0.097 0.703 0.918
Al 0.384 0.889 0.550
Al 0.101 0.310 0.291
Al 0.114 0.124 0.438
Al 0.827 0.571 0.126
Al 0.597 0.682 0.920
Al 0.667 0.446 0.877
Sn 0.397 0.321 0.081
Sn 0.401 0.699 0.704
Sn 0.170 0.449 0.880
Sn 0.898 0.875 0.556
Sn 0.902 0.321 0.082
Sn 0.899 0.676 0.716
Sn 0.595 0.333 0.285
Sn 0.602 0.131 0.444
As 0.164 0.175 0.172
As 0.055 0.708 0.074
As 0.315 0.149 0.543
As 0.200 0.512 0.707
As 0.459 0.281 0.920
As 0.291 0.489 0.286
As 0.182 0.852 0.455
As 0.339 0.815 0.840
As 0.664 0.175 0.169
As 0.555 0.706 0.075
As 0.839 0.152 0.539
As 0.688 0.508 0.711
As 0.940 0.284 0.920
As 0.823 0.487 0.287
As 0.664 0.852 0.459
As 0.834 0.813 0.841
Cs has 6 to 8 As at 3.40–4.17 Å; Al has 3 As at 2.44–2.60 Å; Sn has 3 As at 2.60–2.68 Å.
Volume 30.02 Å³/atom. Energy +41.3 meV/atom.

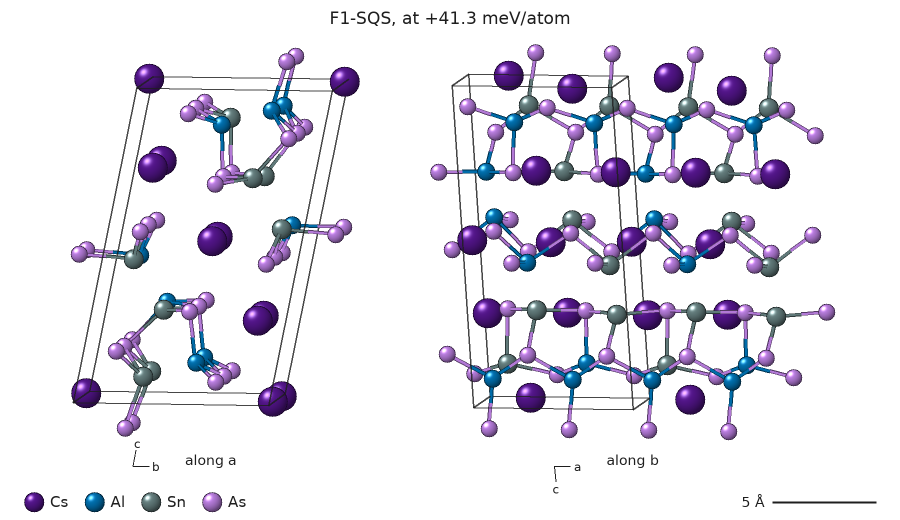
F1-SQS, at +41.3 meV/atom, seen along a (left) and along b (right), with its conventional cell outlined. The bonds of Cs are left out.

## Framework F2

Framework F2 was taken from state S3. In its cell of 40 atoms, Al and Sn share sites, which gives 12870 arrangements. With the shared sites taken as alike it has space group P21/m, and 8 symmetry operations map the cell on itself. Symmetry leaves 1798 distinct ones, and all were relaxed.

At 300 K, kT = 0.02585 eV. For F2, the 10 largest terms g exp(−ΔE/kT), with ΔE in eV for the cell of 40 atoms above its lowest ordering, and g the number of arrangements that an ordering stands for:
1 × exp(−0.0000/0.02585) = 1
4 × exp(−0.0474/0.02585) = 0.6404
4 × exp(−0.0484/0.02585) = 0.6161
4 × exp(−0.0594/0.02585) = 0.4026
8 × exp(−0.0989/0.02585) = 0.1746
4 × exp(−0.0859/0.02585) = 0.1443
1 × exp(−0.0583/0.02585) = 0.1048
4 × exp(−0.0961/0.02585) = 0.09712
8 × exp(−0.1152/0.02585) = 0.093
4 × exp(−0.0998/0.02585) = 0.08437
The other 1788 orderings add 0.3876.
Z = 3.745, so F = −kT ln Z = -0.0341 eV for the cell, or -0.85 meV/atom. The mean ΔE is 0.0533 eV, so S = ln Z + ⟨ΔE⟩/kT = 1.320 + 2.060 = 3.381 k for the cell, against ln 12870 = 9.463 k for a random arrangement.

At 900 K, kT = 0.07756 eV. For F2, the 10 largest terms g exp(−ΔE/kT), with ΔE in eV for the cell of 40 atoms above its lowest ordering, and g the number of arrangements that an ordering stands for:
8 × exp(−0.0989/0.07756) = 2.236
4 × exp(−0.0474/0.07756) = 2.172
4 × exp(−0.0484/0.07756) = 2.144
4 × exp(−0.0594/0.07756) = 1.861
8 × exp(−0.1152/0.07756) = 1.812
8 × exp(−0.1187/0.07756) = 1.732
4 × exp(−0.0859/0.07756) = 1.322
8 × exp(−0.1409/0.07756) = 1.3
4 × exp(−0.0961/0.07756) = 1.158
4 × exp(−0.0998/0.07756) = 1.105
The other 1788 orderings add 15.5.
Z = 32.34, so F = −kT ln Z = -0.2696 eV for the cell, or -6.74 meV/atom. The mean ΔE is 0.1247 eV, so S = ln Z + ⟨ΔE⟩/kT = 3.476 + 1.608 = 5.084 k for the cell, against ln 12870 = 9.463 k for a random arrangement.

For F2 against temperature: the mean energy and the free energy of the arrangements (meV/atom above the lowest state, without vibrations), their entropy and heat capacity (k per atom), the lowest ordering's share, and the Warren–Cowley parameters of nearest shared sites (Al-Sn), which are negative where unlike neighbours are commoner than by chance. Where the atoms' sizes differ much, that shell can miss the longer bonds, and since the parameters are normalised by the overall composition they can then pass their usual bounds. An ordering's symmetry copies count as arrangements here. A random arrangement's entropy is 0.237 k per atom.
100 K: E +2.1, F +2.1, S 0.006, C 0.029, lowest 96%, α -1.00
200 K: E +2.7, F +1.8, S 0.052, C 0.088, lowest 56%, α -1.00
300 K: E +3.4, F +1.2, S 0.085, C 0.068, lowest 27%, α -1.00
450 K: E +4.1, F 0.0, S 0.107, C 0.043, lowest 11%, α -1.00
600 K: E +4.6, F -1.5, S 0.117, C 0.030, lowest 6.3%, α -1.00
750 K: E +4.9, F -3.0, S 0.123, C 0.023, lowest 4.2%, α -1.00
900 K: E +5.2, F -4.6, S 0.127, C 0.021, lowest 3.1%, α -1.00
1050 K: E +5.5, F -6.3, S 0.130, C 0.023, lowest 2.4%, α -1.00
1200 K: E +5.8, F -8.0, S 0.134, C 0.028, lowest 2.0%, α -0.99
1500 K: E +6.8, F -11.6, S 0.142, C 0.047, lowest 1.5%, α -0.97
1800 K: E +8.2, F -15.4, S 0.152, C 0.066, lowest 1.1%, α -0.94

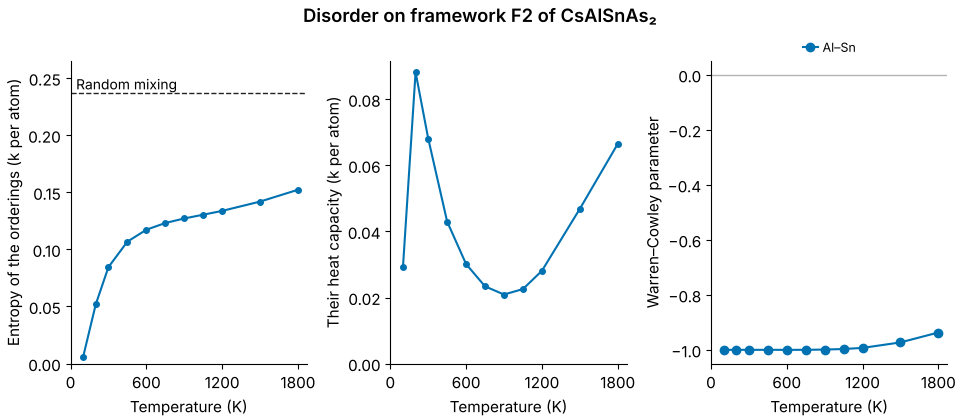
The orderings of framework F2 in equilibrium, without vibrations. Their entropy is 0.085 k per atom at 300 K and 0.127 at 900 K, against 0.237 for random mixing. A negative Warren–Cowley parameter means that unlike neighbours are commoner than by chance.

The lowest ordering of F2:
P21/m; a 11.043, b 4.035, c 13.577, α 90.0, β 93.6, γ 90.0
Cs 2e 0.076 0.750 0.640
Cs 2e 0.661 0.750 0.089
Al 2e 0.950 0.250 0.922
Al 2e 0.475 0.750 0.665
Sn 2e 0.340 0.250 0.453
Sn 2e 0.745 0.250 0.797
As 2e 0.345 0.250 0.646
As 2e 0.075 0.750 0.897
As 2e 0.594 0.750 0.824
As 2e 0.803 0.250 0.608
Cs has 6 As at 3.48–3.72 Å; Al has 3 As at 2.46–2.49 Å; Sn has 3 As at 2.63–2.69 Å.
Volume 30.19 Å³/atom. Energy +2.1 meV/atom.

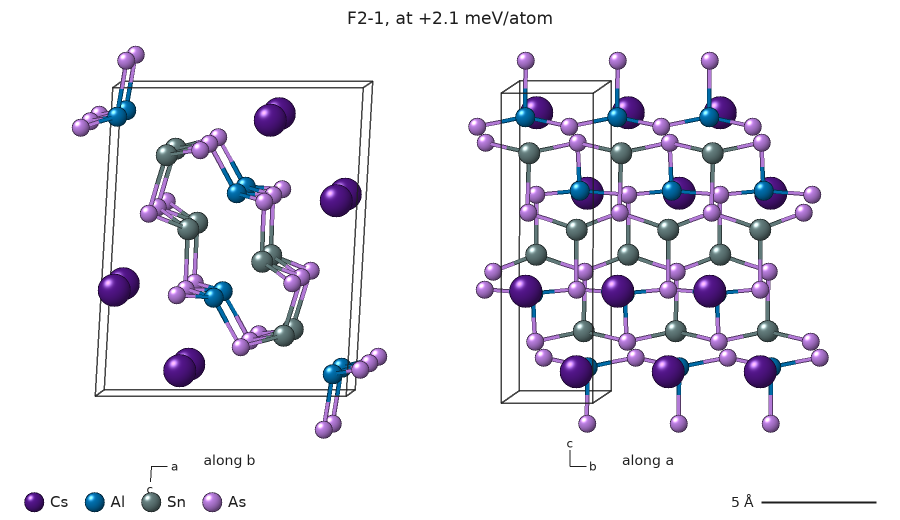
F2-1, at +2.1 meV/atom, seen along b (left) and along a (right), with its conventional cell outlined. The bonds of Cs are left out.

The special quasirandom structure of F2, relaxed:
P1; a 8.067, b 11.079, c 14.134, α 87.1, β 73.5, γ 90.0
Cs 0.449 0.069 0.354
Cs 0.557 0.931 0.638
Cs 0.168 0.656 0.917
Cs 0.826 0.354 0.099
Cs 0.948 0.069 0.354
Cs 0.058 0.932 0.638
Cs 0.672 0.652 0.908
Cs 0.324 0.349 0.099
Al 0.826 0.931 0.091
Al 0.611 0.316 0.537
Al 0.774 0.739 0.213
Al 0.669 0.050 0.921
Al 0.950 0.490 0.349
Al 0.103 0.316 0.537
Al 0.897 0.673 0.454
Al 0.257 0.719 0.223
Sn 0.167 0.057 0.911
Sn 0.454 0.478 0.344
Sn 0.560 0.512 0.645
Sn 0.402 0.684 0.453
Sn 0.236 0.265 0.781
Sn 0.330 0.927 0.100
Sn 0.048 0.512 0.644
Sn 0.731 0.247 0.791
As 0.709 0.340 0.358
As 0.301 0.661 0.649
As 0.584 0.082 0.099
As 0.435 0.918 0.898
As 0.538 0.611 0.178
As 0.468 0.401 0.825
As 0.692 0.805 0.391
As 0.328 0.206 0.596
As 0.184 0.341 0.358
As 0.805 0.669 0.642
As 0.067 0.078 0.101
As 0.918 0.914 0.899
As 0.031 0.601 0.182
As 0.960 0.402 0.825
As 0.169 0.803 0.392
As 0.826 0.202 0.600
Cs has 6 As at 3.43–3.76 Å; Al has 3 As at 2.43–2.62 Å; Sn has 3 As at 2.60–2.74 Å.
Volume 30.23 Å³/atom. Energy +43.0 meV/atom.

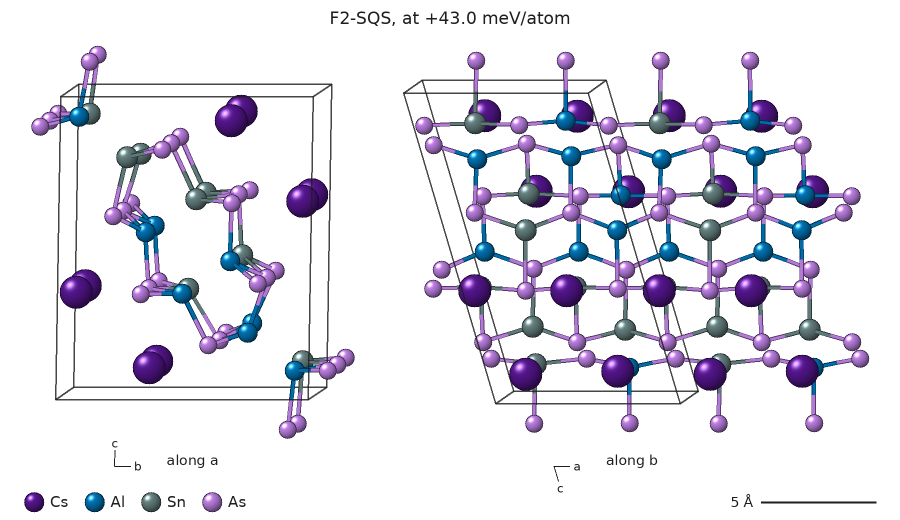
F2-SQS, at +43.0 meV/atom, seen along a (left) and along b (right), with its conventional cell outlined. The bonds of Cs are left out.

## Framework F3

Framework F3 was taken from state S15. In its cell of 40 atoms, Al and Sn share sites, which gives 12870 arrangements. With the shared sites taken as alike it has space group P21/m, and 8 symmetry operations map the cell on itself. Symmetry leaves 1798 distinct ones, and all were relaxed.

At 300 K, kT = 0.02585 eV. For F3, the 10 largest terms g exp(−ΔE/kT), with ΔE in eV for the cell of 40 atoms above its lowest ordering, and g the number of arrangements that an ordering stands for:
1 × exp(−0.0000/0.02585) = 1
4 × exp(−0.1284/0.02585) = 0.02791
4 × exp(−0.1371/0.02585) = 0.01992
4 × exp(−0.2191/0.02585) = 0.000835
8 × exp(−0.2703/0.02585) = 0.0002305
4 × exp(−0.2564/0.02585) = 0.0001971
4 × exp(−0.2576/0.02585) = 0.0001885
4 × exp(−0.2597/0.02585) = 0.0001734
2 × exp(−0.2818/0.02585) = 3.684e-05
2 × exp(−0.2923/0.02585) = 2.456e-05
The other 1788 orderings add 5.071e-05.
Z = 1.05, so F = −kT ln Z = -0.0013 eV for the cell, or -0.03 meV/atom. The mean ΔE is 0.0064 eV, so S = ln Z + ⟨ΔE⟩/kT = 0.048 + 0.248 = 0.297 k for the cell, against ln 12870 = 9.463 k for a random arrangement.

At 900 K, kT = 0.07756 eV. For F3, the 10 largest terms g exp(−ΔE/kT), with ΔE in eV for the cell of 40 atoms above its lowest ordering, and g the number of arrangements that an ordering stands for:
1 × exp(−0.0000/0.07756) = 1
4 × exp(−0.1284/0.07756) = 0.7643
4 × exp(−0.1371/0.07756) = 0.683
8 × exp(−0.2703/0.07756) = 0.2452
4 × exp(−0.2191/0.07756) = 0.2373
4 × exp(−0.2564/0.07756) = 0.1467
4 × exp(−0.2576/0.07756) = 0.1445
4 × exp(−0.2597/0.07756) = 0.1405
8 × exp(−0.3416/0.07756) = 0.09772
8 × exp(−0.3458/0.07756) = 0.09257
The other 1788 orderings add 0.5239.
Z = 4.076, so F = −kT ln Z = -0.1090 eV for the cell, or -2.72 meV/atom. The mean ΔE is 0.1715 eV, so S = ln Z + ⟨ΔE⟩/kT = 1.405 + 2.211 = 3.616 k for the cell, against ln 12870 = 9.463 k for a random arrangement.

For F3 against temperature: the mean energy and the free energy of the arrangements (meV/atom above the lowest state, without vibrations), their entropy and heat capacity (k per atom), the lowest ordering's share, and the Warren–Cowley parameters of nearest shared sites (Al-Sn), which are negative where unlike neighbours are commoner than by chance. Where the atoms' sizes differ much, that shell can miss the longer bonds, and since the parameters are normalised by the overall composition they can then pass their usual bounds. An ordering's symmetry copies count as arrangements here. A random arrangement's entropy is 0.237 k per atom.
100 K: E +3.7, F +3.7, S 0.000, C 0.000, lowest 100%, α -1.00
200 K: E +3.7, F +3.7, S 0.001, C 0.005, lowest 100%, α -1.00
300 K: E +3.8, F +3.6, S 0.007, C 0.032, lowest 95%, α -1.00
450 K: E +4.5, F +3.4, S 0.030, C 0.077, lowest 77%, α -1.00
600 K: E +5.7, F +2.8, S 0.055, C 0.093, lowest 54%, α -1.00
750 K: E +6.9, F +2.0, S 0.075, C 0.089, lowest 36%, α -1.00
900 K: E +7.9, F +0.9, S 0.090, C 0.079, lowest 25%, α -1.00
1050 K: E +8.9, F -0.3, S 0.102, C 0.073, lowest 17%, α -1.00
1200 K: E +9.9, F -1.7, S 0.112, C 0.072, lowest 13%, α -0.99
1500 K: E +11.8, F -4.8, S 0.129, C 0.081, lowest 7.3%, α -0.97
1800 K: E +14.0, F -8.3, S 0.144, C 0.092, lowest 4.5%, α -0.92

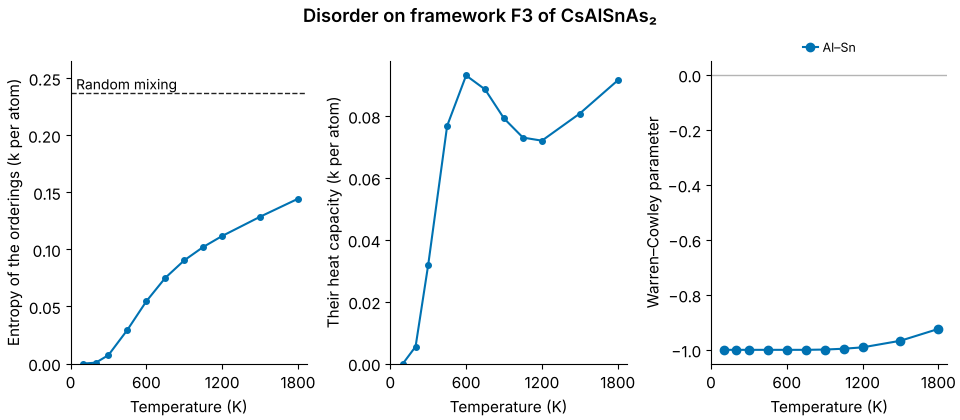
The orderings of framework F3 in equilibrium, without vibrations. Their entropy is 0.007 k per atom at 300 K and 0.090 at 900 K, against 0.237 for random mixing. A negative Warren–Cowley parameter means that unlike neighbours are commoner than by chance.

The lowest ordering of F3:
P21/m; a 12.093, b 3.978, c 12.486, α 90.0, β 94.0, γ 90.0
Cs 2e 0.441 0.750 0.321
Cs 2e 0.852 0.250 0.913
Al 2e 0.415 0.750 0.959
Al 2e 0.186 0.250 0.529
Sn 2e 0.259 0.750 0.792
Sn 2e 0.994 0.750 0.353
As 2e 0.136 0.250 0.334
As 2e 0.388 0.250 0.075
As 2e 0.875 0.750 0.167
As 2e 0.702 0.250 0.415
Cs has 7 As at 3.51–4.20 Å; Al has 3 As at 2.46–2.49 Å; Sn has 3 As at 2.64–2.66 Å.
Volume 29.96 Å³/atom. Energy +3.7 meV/atom.

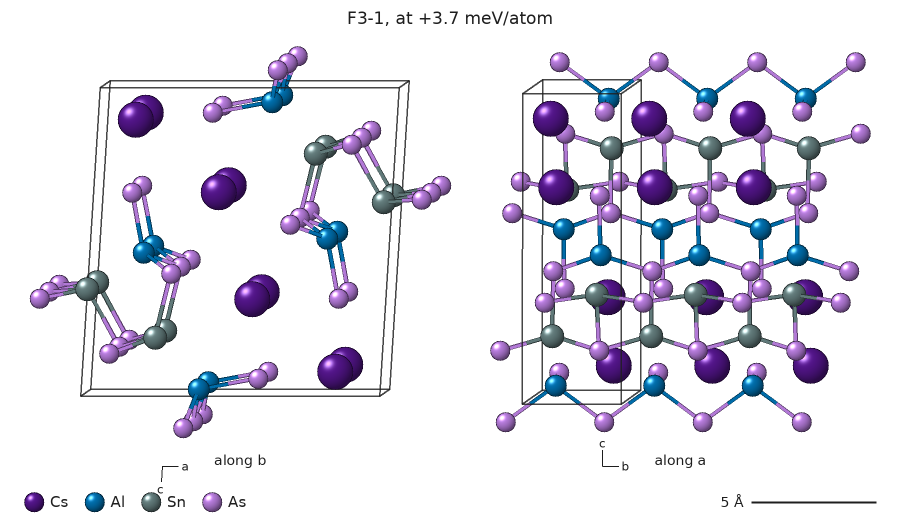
F3-1, at +3.7 meV/atom, seen along b (left) and along a (right), with its conventional cell outlined. The bonds of Cs are left out.

The special quasirandom structure of F3, relaxed:
P1; a 7.951, b 12.069, c 12.552, α 93.6, β 90.0, γ 90.0
Cs 0.374 0.547 0.684
Cs 0.125 0.417 0.328
Cs 0.124 0.146 0.079
Cs 0.379 0.861 0.914
Cs 0.877 0.548 0.678
Cs 0.625 0.420 0.322
Cs 0.627 0.146 0.083
Cs 0.873 0.862 0.915
Al 0.375 0.187 0.529
Al 0.124 0.252 0.781
Al 0.120 0.406 0.939
Al 0.879 0.586 0.046
Al 0.627 0.998 0.350
Al 0.627 0.833 0.471
Al 0.876 0.188 0.529
Al 0.626 0.232 0.772
Sn 0.373 0.596 0.053
Sn 0.382 0.759 0.222
Sn 0.379 0.010 0.652
Sn 0.123 0.006 0.347
Sn 0.123 0.819 0.472
Sn 0.870 0.740 0.213
Sn 0.871 0.010 0.652
Sn 0.632 0.396 0.934
As 0.125 0.868 0.676
As 0.388 0.133 0.335
As 0.118 0.617 0.924
As 0.368 0.384 0.068
As 0.372 0.137 0.832
As 0.120 0.875 0.169
As 0.125 0.296 0.588
As 0.389 0.697 0.418
As 0.625 0.862 0.668
As 0.863 0.136 0.335
As 0.633 0.618 0.926
As 0.883 0.389 0.074
As 0.878 0.135 0.832
As 0.632 0.883 0.173
As 0.625 0.297 0.589
As 0.860 0.696 0.417
Cs has 7 As at 3.43–4.36 Å; Al has 3 As at 2.43–2.58 Å; Sn has 3 As at 2.58–2.70 Å.
Volume 30.05 Å³/atom. Energy +47.5 meV/atom.

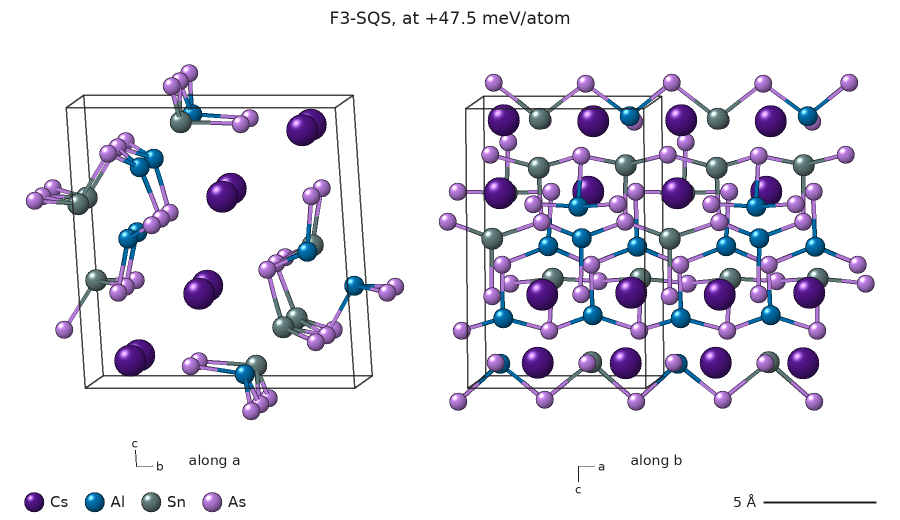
F3-SQS, at +47.5 meV/atom, seen along a (left) and along b (right), with its conventional cell outlined. The bonds of Cs are left out.

## Competing phases

64 phases of these elements were relaxed in the same potential. They are known or predicted structures, some with an element swapped. The lowest mixture of them with the composition CsAlSnAs2, by shares of the atoms, with formation energies in eV per atom:
0.4000 of AlAs (F-43m), -0.6422
0.6000 of CsSnAs (Pnma), -0.4739
The mixture's formation energy is -0.5412 and that of the lowest state of CsAlSnAs2 is -0.5404 eV per atom, so the crystal lies 0.8 meV/atom above the mixture at 0 K, without zero-point energy. At 0 K in this potential, CsAlSnAs2 is unstable against decomposition into AlAs and CsSnAs. A competing phase that the list lacks would raise that height.

Other phases, with the space group that each started in, its formation energy in eV per atom and its height in meV per atom above that mixture's plane, which isn't unique, as the mixture has fewer phases than elements:
Cs4Sn23 (Pm-3n) -0.177, 0
Cs3Al2As3 (P21/m) -0.718, 0
Cs2SnAs2 (Ibam) -0.553, +5
AlAs (P63mc) -0.635, +7
CsSnAs (P63mc) -0.465, +9
CsSn3As3 (Pnma) -0.334, +18
CsSn2As2 (R-3m) -0.342, +46
Sn (Fd-3m) 0.000, +51
CsSn2 (C2/m) -0.274, +60
CsSn2 (Cmcm) -0.271, +64
Cs2SnAs (Pbcm) -0.513, +68
CsSn3 (P63/mmc) -0.180, +84
Sn (I41/amd) 0.037, +87
CsSn (I41/acd) -0.386, +90
CsSn (P-43n) -0.382, +95
CsSn2 (C2/m) -0.231, +103
Cs3AlAs2 (P21/c) -0.636, +107
Sn (Pm-3n) 0.063, +113
Cs3AlAs2 (Ibam) -0.617, +126
Cs2As3 (Fmmm) -0.514, +128
Cs5SnAs3 (Pnma) -0.534, +129
Sn4As3 (R-3m) -0.099, +131
CsAs (P21/c) -0.551, +134
CsAs (P212121) -0.550, +135
Sn (I4/mmm) 0.085, +136
CsAs (P-62m) -0.539, +147
Cs3As7 (P41) -0.444, +155
Cs3As7 (Pbca) -0.444, +155
SnAs (C2/m) -0.097, +163
SnAs (I4mm) -0.094, +166
SnAs (Fm-3m) -0.091, +169
Cs5As4 (C2/m) -0.540, +169
Cs6AlAs3 (P21/m) -0.567, +196
Cs8SnAs4 (Fd-3m) -0.497, +206
Sn3As4 (P-43m) -0.078, +212
Cs3As2 (C2/c) -0.495, +234
Cs3As11 (C2/c) -0.325, +237
SnAs2 (Pbam) -0.060, +270
Cs2As (Pnma) -0.454, +304
SnAs3 (R-3m) -0.058, +306
CsAs7 (Pbcm) -0.178, +345
Cs3As (P63cm) -0.381, +413
Cs3As (Fm-3m) -0.360, +434
Cs3As (P-3c1) -0.331, +463
As (R-3m) 0.000, +470
As (Cmce) 0.004, +474
Cs3As (P63/mmc) -0.309, +485
Cs4As (I41/a) -0.260, +556
As (Pm-3m) 0.123, +592
Cs5As (Immm) -0.164, +666
Al (Fm-3m) 0.000, +815
Al (P63/mmc) 0.014, +829
CsAl3 (I-4m2) -0.007, +830
Cs2Al3 (I4/mmm) -0.014, +836
Al (P63/mmc) 0.035, +850
Cs8Al11 (R-3c) 0.027, +879
Cs (Im-3m) 0.000, +902
Cs (P63/mmc) 0.001, +903
Cs (Pbcm) 0.001, +903
Al (Im-3m) 0.105, +920

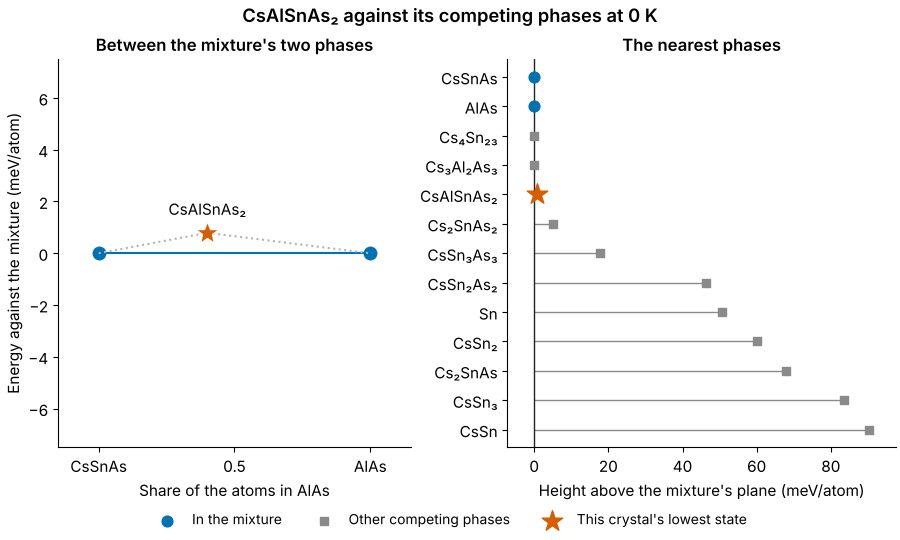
At 0 K the lowest state of CsAlSnAs2 lies 0.8 meV/atom above the lowest mixture of the competing phases that were tried, which by shares of the atoms is 60% CsSnAs and 40% AlAs. On the right, the lowest form of each nearby phase is set against a plane through the mixture's energies. With fewer phases than elements that plane isn't unique, so the other phases' heights depend on its choice.

## The polymorphs against temperature

A polymorph is one ordered structure, or one framework with all its orderings, and states of nearly the same structure count as one. Its free energy is its static energy, with the free energy of its own orderings if it has any, plus harmonic vibrations, which for a framework are interpolated between those of up to three orderings. The symmetry copies of a framework's lowest ordering don't count as entropy in it. Polymorphs don't mix: at each temperature the crystal takes the one of lowest free energy. The harmonic estimate flatters floppy frameworks, above all when hot, and knows nothing of melting. Orderings are worked out for only a few frameworks at most, so any other polymorph has no entropy of mixing, and its free energy is an upper bound.

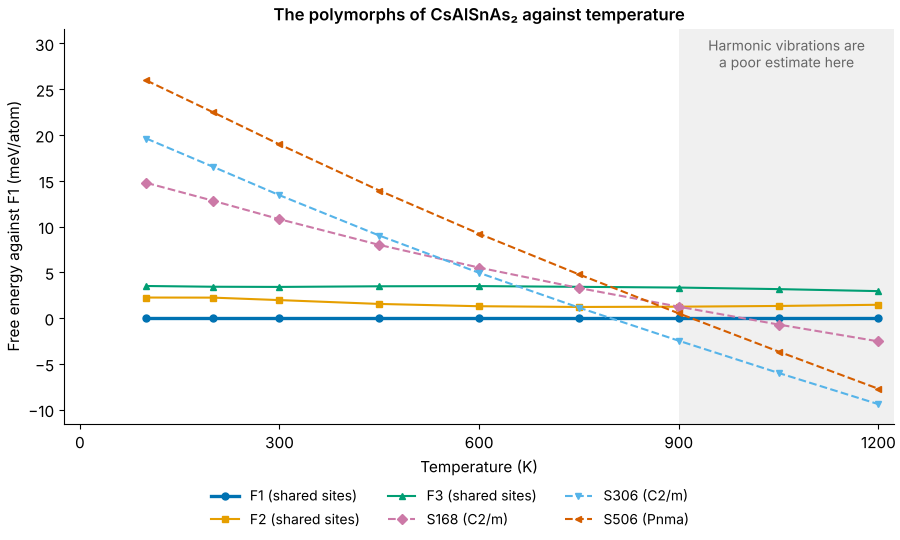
The free energies of the 6 polymorphs that come nearest to the lowest at some temperature up to 900 K, each with harmonic vibrations and any orderings of its own. The lowest is F1 from 100 to 750 K and S306 at 900 K. The next is F2 at 300 K, 2.0 meV/atom higher, and F1 at 900 K, 2.5 meV/atom higher. Dashed lines are rough: S168, S306 and S506 owe much to soft modes, where the harmonic estimate is poor.

